# Thermal conductivity of the lattice: EuAs3W3O18, polymorph S1

The DFT runs are in VASP (r²SCAN+rVV10).

The nominal charges in EuAs3W3O18 are Eu +3, As +5, W +6 and O -2.

The phonons here are calculated in the learned interatomic potential that was used for the structure search.

Phonons carry heat in two ways. Each mode travels as a particle until it is scattered, which gives κ = Σ c·v·v·τ/V from its heat capacity c, group velocity v and lifetime τ. Where branches lie closer together than their widths, heat also passes between them like a wave. That second part, the coherence, comes from the terms of the Green–Kubo formula that join two different branches at one wave vector, each weighted by a Lorentzian of their difference in frequency with the sum of their widths. It is negligible in simple crystals, but its share grows with temperature, and it can dominate in large or soft cells. Both need the modes' widths, and so the cubic part of the energy.

## Polymorph S1

The structure (50 atoms in the primitive cell) is at rest in the potential, and its harmonic constants come from a supercell of 3350 atoms.

### How anharmonic it is

Six supercells were drawn at each temperature from the harmonic phonons' own distribution of displacements, with zero-point motion and without modes under 0.3 THz. The measure is the rms of the force that the harmonic constants miss, over the rms of the whole force. The test's supercell is smaller than the phonons', and has harmonic constants of its own. Perturbation theory is taken here to be rough where that passes 0.4.

| T (K) | All atoms | O | As | Eu | W |
| --- | --- | --- | --- | --- | --- |
| 100 | 0.164 | 0.156 | 0.191 | 0.170 | 0.153 |
| 300 | 0.203 | 0.195 | 0.224 | 0.213 | 0.200 |
| 600 | 0.283 | 0.281 | 0.263 | 0.358 | 0.302 |

### Third-order force constants

Each atom of the primitive cell was moved by ±0.03 Å along each axis, together with each atom within 5.31 Å of it, in a supercell of 200 atoms. That took 88,632 supercells. From the force F on a third atom, Φ = −[F(+,+) − F(+,−) − F(−,+) + F(−,−)]/(4h²), where h is the step. The constants were kept for the 60,158 ordered sets of three atoms, the first in the primitive cell, that all lie within that range of one another. They should not depend on the order of the three, and averaging over the orders changed them by 0.35%. They should also sum to zero over any one atom, since moving the whole crystal costs nothing. The cut-off breaks that rule slightly, and restoring it changed them by 0.86%.

### Widths

A mode decays into two others, or merges with one, at a rate given by the golden rule, and its width is that rate over 2π. The sum runs over a mesh of 108 wave vectors, of which 35 are distinct, with tetrahedra for the conservation of energy. Natural isotopes add a width that doesn't depend on temperature. Widths here are full widths in THz, and a lifetime is τ = 1/(2π × width). These are the optical modes at Γ. The rule fails for a mode that is wider than its frequency, and overstates the isotopes' width in a flat branch. No separate long-range electric term is added to the phonons, so the splitting of longitudinal from transverse optical modes is missing at Γ and rough near it.

| Mode | THz | Width at 100 K | 300 K | 600 K | From isotopes | Lifetime at 300 K (ps) |
| --- | --- | --- | --- | --- | --- | --- |
| 4 | 1.17 | 0.0039 | 0.0152 | 0.0314 | 0.0000 | 10.5 |
| 5 | 1.34 | 0.0056 | 0.0208 | 0.0427 | 0.0000 | 7.65 |
| 6 | 1.86 | 0.0080 | 0.0335 | 0.0706 | 0.0001 | 4.74 |
| 7 | 1.95 | 0.0090 | 0.0390 | 0.0826 | 0.0000 | 4.07 |
| 8 | 2.09 | 0.0120 | 0.0536 | 0.1140 | 0.0000 | 2.97 |
| 9 | 2.30 | 0.0043 | 0.0184 | 0.0387 | 0.0001 | 8.64 |
| 10 | 2.34 | 0.0063 | 0.0293 | 0.0623 | 0.0001 | 5.41 |
| 11 | 2.38 | 0.0040 | 0.0181 | 0.0386 | 0.0002 | 8.72 |
| 12 | 2.46 | 0.0066 | 0.0294 | 0.0625 | 0.0001 | 5.39 |
| 13 | 2.53 | 0.0098 | 0.0455 | 0.0976 | 0.0001 | 3.49 |
| 14 | 2.54 | 0.0111 | 0.0525 | 0.1125 | 0.0001 | 3.03 |
| 15 | 2.63 | 0.0067 | 0.0304 | 0.0651 | 0.0002 | 5.21 |
| 16 | 2.82 | 0.0106 | 0.0463 | 0.0979 | 0.0001 | 3.43 |
| 17 | 3.00 | 0.0071 | 0.0307 | 0.0649 | 0.0001 | 5.16 |
| 18 | 3.01 | 0.0119 | 0.0497 | 0.1041 | 0.0001 | 3.20 |
| 19 | 3.29 | 0.0120 | 0.0524 | 0.1111 | 0.0001 | 3.03 |
| 20 | 3.51 | 0.0168 | 0.0650 | 0.1355 | 0.0002 | 2.44 |
| 21 | 3.61 | 0.0107 | 0.0425 | 0.0892 | 0.0004 | 3.71 |
| 22 | 3.65 | 0.0097 | 0.0407 | 0.0858 | 0.0002 | 3.89 |
| 23 | 3.86 | 0.0150 | 0.0605 | 0.1266 | 0.0002 | 2.62 |
| 24 | 3.93 | 0.0137 | 0.0572 | 0.1207 | 0.0002 | 2.77 |
| 25 | 3.94 | 0.0216 | 0.0844 | 0.1757 | 0.0002 | 1.88 |
| 26 | 4.15 | 0.0206 | 0.0805 | 0.1685 | 0.0001 | 1.97 |
| 27 | 4.21 | 0.0153 | 0.0674 | 0.1438 | 0.0001 | 2.36 |
| 28 | 4.29 | 0.0203 | 0.0821 | 0.1729 | 0.0002 | 1.93 |
| 29 | 4.51 | 0.0240 | 0.0881 | 0.1827 | 0.0003 | 1.80 |
| 30 | 4.55 | 0.0217 | 0.0829 | 0.1735 | 0.0005 | 1.91 |
| 31 | 4.70 | 0.0134 | 0.0581 | 0.1241 | 0.0001 | 2.74 |
| 32 | 4.70 | 0.0152 | 0.0662 | 0.1410 | 0.0001 | 2.40 |
| 33 | 4.85 | 0.0245 | 0.0935 | 0.1955 | 0.0002 | 1.70 |
| 34 | 4.93 | 0.0248 | 0.1024 | 0.2166 | 0.0001 | 1.55 |
| 35 | 4.94 | 0.0228 | 0.0906 | 0.1906 | 0.0002 | 1.75 |
| 36 | 5.03 | 0.0276 | 0.0939 | 0.1934 | 0.0002 | 1.69 |
| 37 | 5.34 | 0.0324 | 0.1266 | 0.2660 | 0.0003 | 1.26 |
| 38 | 5.35 | 0.0313 | 0.1302 | 0.2766 | 0.0003 | 1.22 |
| 39 | 5.41 | 0.0204 | 0.0752 | 0.1570 | 0.0002 | 2.11 |
| 40 | 5.63 | 0.0281 | 0.1063 | 0.2222 | 0.0002 | 1.50 |
| 41 | 5.76 | 0.0252 | 0.0969 | 0.2025 | 0.0001 | 1.64 |
| 42 | 5.85 | 0.0235 | 0.0904 | 0.1893 | 0.0005 | 1.75 |
| 43 | 6.26 | 0.0335 | 0.1253 | 0.2656 | 0.0003 | 1.27 |
| 44 | 6.28 | 0.0264 | 0.1028 | 0.2201 | 0.0003 | 1.54 |
| 45 | 6.39 | 0.0278 | 0.0968 | 0.2014 | 0.0002 | 1.64 |
| 46 | 6.60 | 0.0255 | 0.0964 | 0.2025 | 0.0001 | 1.65 |
| 47 | 6.75 | 0.0280 | 0.0983 | 0.2043 | 0.0003 | 1.61 |
| 48 | 6.87 | 0.0351 | 0.1257 | 0.2625 | 0.0002 | 1.26 |
| 49 | 6.90 | 0.0360 | 0.1229 | 0.2538 | 0.0001 | 1.29 |
| 50 | 6.95 | 0.0300 | 0.1058 | 0.2210 | 0.0003 | 1.50 |
| 51 | 7.07 | 0.0292 | 0.1041 | 0.2168 | 0.0004 | 1.52 |
| 52 | 7.16 | 0.0283 | 0.0982 | 0.2042 | 0.0002 | 1.62 |
| 53 | 7.19 | 0.0348 | 0.1128 | 0.2325 | 0.0003 | 1.41 |
| 54 | 7.21 | 0.0298 | 0.0997 | 0.2068 | 0.0003 | 1.59 |
| 55 | 7.42 | 0.0417 | 0.1369 | 0.2818 | 0.0005 | 1.16 |
| 56 | 7.43 | 0.0396 | 0.1315 | 0.2716 | 0.0003 | 1.21 |
| 57 | 7.74 | 0.0361 | 0.1177 | 0.2433 | 0.0006 | 1.35 |
| 58 | 7.78 | 0.0345 | 0.1169 | 0.2426 | 0.0008 | 1.35 |
| 59 | 7.80 | 0.0356 | 0.1095 | 0.2238 | 0.0012 | 1.44 |
| 60 | 7.92 | 0.0296 | 0.1054 | 0.2197 | 0.0004 | 1.50 |
| 61 | 8.07 | 0.0409 | 0.1431 | 0.2968 | 0.0008 | 1.11 |
| 62 | 8.23 | 0.0440 | 0.1343 | 0.2739 | 0.0004 | 1.18 |
| 63 | 8.33 | 0.0454 | 0.1415 | 0.2893 | 0.0005 | 1.12 |
| 64 | 8.46 | 0.0373 | 0.1100 | 0.2224 | 0.0011 | 1.43 |
| 65 | 8.65 | 0.0486 | 0.1555 | 0.3251 | 0.0008 | 1.02 |
| 66 | 8.69 | 0.0394 | 0.1349 | 0.2855 | 0.0007 | 1.17 |
| 67 | 8.78 | 0.0451 | 0.1399 | 0.2890 | 0.0012 | 1.13 |
| 68 | 8.83 | 0.0405 | 0.1280 | 0.2627 | 0.0010 | 1.23 |
| 69 | 9.08 | 0.0308 | 0.0975 | 0.1999 | 0.0005 | 1.62 |
| 70 | 9.15 | 0.0344 | 0.1059 | 0.2160 | 0.0008 | 1.49 |
| 71 | 9.44 | 0.0396 | 0.1215 | 0.2497 | 0.0003 | 1.31 |
| 72 | 9.68 | 0.0528 | 0.1502 | 0.3047 | 0.0008 | 1.05 |
| 73 | 9.77 | 0.0537 | 0.1585 | 0.3224 | 0.0001 | 1.00 |
| 74 | 10.02 | 0.0521 | 0.1538 | 0.3143 | 0.0005 | 1.03 |
| 75 | 10.14 | 0.0403 | 0.1194 | 0.2444 | 0.0011 | 1.32 |
| 76 | 10.33 | 0.0403 | 0.1107 | 0.2237 | 0.0019 | 1.41 |
| 77 | 10.43 | 0.0435 | 0.1353 | 0.2806 | 0.0015 | 1.16 |
| 78 | 10.51 | 0.0414 | 0.1378 | 0.2899 | 0.0004 | 1.15 |
| 79 | 10.67 | 0.0548 | 0.1441 | 0.2899 | 0.0008 | 1.10 |
| 80 | 10.67 | 0.0551 | 0.1527 | 0.3097 | 0.0009 | 1.04 |
| 81 | 10.77 | 0.0533 | 0.1544 | 0.3148 | 0.0007 | 1.03 |
| 82 | 10.85 | 0.0431 | 0.1197 | 0.2430 | 0.0010 | 1.32 |
| 83 | 10.90 | 0.0304 | 0.0803 | 0.1614 | 0.0026 | 1.92 |
| 84 | 11.13 | 0.0477 | 0.1175 | 0.2328 | 0.0015 | 1.34 |
| 85 | 11.20 | 0.0445 | 0.1146 | 0.2301 | 0.0011 | 1.38 |
| 86 | 11.32 | 0.0512 | 0.1345 | 0.2717 | 0.0004 | 1.18 |
| 87 | 11.60 | 0.0741 | 0.1848 | 0.3693 | 0.0008 | 0.857 |
| 88 | 11.64 | 0.0577 | 0.1557 | 0.3166 | 0.0005 | 1.02 |
| 89 | 11.72 | 0.0837 | 0.2074 | 0.4145 | 0.0013 | 0.762 |
| 90 | 11.80 | 0.0985 | 0.2373 | 0.4719 | 0.0009 | 0.668 |
| 91 | 11.89 | 0.0698 | 0.1798 | 0.3635 | 0.0012 | 0.879 |
| 92 | 11.93 | 0.0732 | 0.1889 | 0.3842 | 0.0011 | 0.838 |
| 93 | 12.04 | 0.0534 | 0.1347 | 0.2719 | 0.0016 | 1.17 |
| 94 | 12.12 | 0.0520 | 0.1247 | 0.2485 | 0.0022 | 1.25 |
| 95 | 12.34 | 0.0869 | 0.2108 | 0.4253 | 0.0017 | 0.749 |
| 96 | 12.38 | 0.0883 | 0.2308 | 0.4664 | 0.0006 | 0.688 |
| 97 | 12.42 | 0.0776 | 0.1884 | 0.3800 | 0.0001 | 0.845 |
| 98 | 12.80 | 0.0751 | 0.1893 | 0.3807 | 0.0002 | 0.840 |
| 99 | 13.04 | 0.1023 | 0.2571 | 0.5175 | 0.0018 | 0.615 |
| 100 | 13.06 | 0.0966 | 0.2427 | 0.4891 | 0.0011 | 0.653 |
| 101 | 13.35 | 0.0832 | 0.2128 | 0.4304 | 0.0046 | 0.732 |
| 102 | 13.49 | 0.0980 | 0.2516 | 0.5129 | 0.0056 | 0.619 |
| 103 | 13.94 | 0.1147 | 0.3001 | 0.6124 | 0.0000 | 0.530 |
| 104 | 13.98 | 0.1101 | 0.3009 | 0.6244 | 0.0048 | 0.521 |
| 105 | 14.91 | 0.1465 | 0.3155 | 0.6270 | 0.0000 | 0.504 |
| 106 | 14.98 | 0.1525 | 0.3435 | 0.6978 | 0.0017 | 0.461 |
| 107 | 15.23 | 0.1338 | 0.2941 | 0.5829 | 0.0076 | 0.528 |
| 108 | 15.24 | 0.1344 | 0.3000 | 0.6004 | 0.0073 | 0.518 |
| 109 | 15.43 | 0.1749 | 0.3710 | 0.7171 | 0.0000 | 0.429 |
| 110 | 15.47 | 0.1730 | 0.3720 | 0.7215 | 0.0002 | 0.428 |
| 111 | 16.50 | 0.1400 | 0.2956 | 0.5789 | 0.0000 | 0.538 |
| 112 | 16.51 | 0.1362 | 0.2877 | 0.5619 | 0.0000 | 0.553 |
| 113 | 17.07 | 0.1963 | 0.4096 | 0.7959 | 0.0000 | 0.389 |
| 114 | 17.10 | 0.1954 | 0.4097 | 0.7976 | 0.0003 | 0.388 |
| 115 | 22.75 | 0.1001 | 0.2101 | 0.4090 | 0.0000 | 0.758 |
| 116 | 22.81 | 0.0958 | 0.1991 | 0.3868 | 0.1224 | 0.495 |
| 117 | 23.28 | 0.1210 | 0.2199 | 0.4090 | 0.0000 | 0.723 |
| 118 | 23.29 | 0.1235 | 0.2249 | 0.4186 | 0.0004 | 0.707 |
| 119 | 23.76 | 0.0985 | 0.1798 | 0.3393 | 0.0032 | 0.870 |
| 120 | 23.77 | 0.1072 | 0.1927 | 0.3623 | 0.0056 | 0.803 |
| 121 | 24.64 | 0.0833 | 0.1631 | 0.3127 | 0.0307 | 0.821 |
| 122 | 24.65 | 0.0928 | 0.1750 | 0.3323 | 0.0372 | 0.750 |
| 123 | 24.78 | 0.1135 | 0.2112 | 0.4000 | 0.0028 | 0.744 |
| 124 | 24.98 | 0.0668 | 0.1272 | 0.2415 | 0.0097 | 1.16 |
| 125 | 25.07 | 0.0850 | 0.1579 | 0.2961 | 0.0101 | 0.947 |
| 126 | 25.09 | 0.0803 | 0.1482 | 0.2796 | 0.0083 | 1.02 |
| 127 | 25.30 | 0.1043 | 0.2093 | 0.4042 | 0.0060 | 0.739 |
| 128 | 25.33 | 0.0800 | 0.1691 | 0.3278 | 0.0063 | 0.907 |
| 129 | 26.10 | 0.0672 | 0.1447 | 0.2803 | 0.0105 | 1.03 |
| 130 | 26.14 | 0.0636 | 0.1454 | 0.2862 | 0.0116 | 1.01 |
| 131 | 26.54 | 0.0569 | 0.1335 | 0.2642 | 0.0015 | 1.18 |
| 132 | 26.75 | 0.0821 | 0.1533 | 0.2849 | 0.0090 | 0.981 |
| 133 | 26.97 | 0.0406 | 0.0907 | 0.1760 | 0.0274 | 1.35 |
| 134 | 27.27 | 0.0409 | 0.0837 | 0.1586 | 0.0131 | 1.64 |
| 135 | 27.40 | 0.0514 | 0.1082 | 0.2061 | 0.0075 | 1.38 |
| 136 | 27.55 | 0.0645 | 0.1184 | 0.2162 | 0.0375 | 1.02 |
| 137 | 27.57 | 0.0499 | 0.0958 | 0.1782 | 0.0000 | 1.66 |
| 138 | 28.26 | 0.0628 | 0.1341 | 0.2560 | 0.0098 | 1.11 |
| 139 | 28.40 | 0.0502 | 0.1076 | 0.2046 | 0.0012 | 1.46 |
| 140 | 28.59 | 0.0924 | 0.1510 | 0.2645 | 0.0130 | 0.970 |
| 141 | 28.66 | 0.0670 | 0.1155 | 0.2056 | 0.0132 | 1.24 |
| 142 | 29.15 | 0.0884 | 0.1597 | 0.2873 | 0.0005 | 0.993 |
| 143 | 29.36 | 0.0727 | 0.1317 | 0.2358 | 0.0000 | 1.21 |
| 144 | 29.53 | 0.0729 | 0.1231 | 0.2159 | 0.0133 | 1.17 |
| 145 | 29.73 | 0.0725 | 0.1293 | 0.2297 | 0.0104 | 1.14 |
| 146 | 30.24 | 0.0865 | 0.1348 | 0.2303 | 0.0008 | 1.17 |
| 147 | 30.42 | 0.1806 | 0.2758 | 0.4675 | 0.0000 | 0.577 |
| 148 | 30.51 | 0.1591 | 0.2492 | 0.4255 | 0.0169 | 0.598 |
| 149 | 31.39 | 0.1803 | 0.2821 | 0.4804 | 0.0084 | 0.548 |
| 150 | 31.57 | 0.1605 | 0.2612 | 0.4498 | 0.0467 | 0.517 |

Over the whole mesh at 300 K, with the branches numbered by frequency and the means weighted by heat capacity:

| Branch | Mean THz | Heat capacity (kJ/(m³ K)) | Mean speed (km/s) | Mean width (THz) | Particle conductivity (mW/(m K)) |
| --- | --- | --- | --- | --- | --- |
| 1 | 1.42 | 20.7 | 1.732 | 0.0184 | 340.3 |
| 2 | 1.55 | 20.7 | 1.640 | 0.0174 | 385.8 |
| 3 | 1.73 | 20.7 | 1.348 | 0.0196 | 199.1 |
| 4 | 1.85 | 20.9 | 1.417 | 0.0214 | 153.2 |
| 5 | 2.05 | 20.8 | 1.217 | 0.0245 | 169.6 |
| 6 | 2.19 | 20.8 | 1.092 | 0.0272 | 75.1 |
| 7 | 2.30 | 20.8 | 0.620 | 0.0294 | 19.3 |
| 8 | 2.39 | 20.8 | 0.628 | 0.0311 | 19.6 |
| 9 | 2.49 | 20.7 | 0.651 | 0.0301 | 18.7 |
| 10 | 2.57 | 20.7 | 0.688 | 0.0308 | 24.4 |
| 11 | 2.65 | 20.7 | 0.659 | 0.0307 | 22.0 |
| 12 | 2.74 | 20.7 | 0.707 | 0.0307 | 29.5 |
| 13 | 2.85 | 20.6 | 0.646 | 0.0363 | 17.4 |
| 14 | 2.94 | 20.6 | 0.735 | 0.0404 | 18.5 |
| 15 | 3.07 | 20.6 | 0.669 | 0.0409 | 15.8 |
| 16 | 3.18 | 20.6 | 0.840 | 0.0452 | 20.7 |
| 17 | 3.25 | 20.5 | 0.651 | 0.0477 | 12.3 |
| 18 | 3.33 | 20.5 | 0.700 | 0.0490 | 15.4 |
| 19 | 3.44 | 20.5 | 0.535 | 0.0519 | 7.1 |
| 20 | 3.53 | 20.5 | 0.467 | 0.0550 | 5.6 |
| 21 | 3.63 | 20.4 | 0.340 | 0.0516 | 3.0 |
| 22 | 3.71 | 20.4 | 0.366 | 0.0579 | 3.2 |
| 23 | 3.85 | 20.4 | 0.438 | 0.0588 | 4.4 |
| 24 | 3.94 | 20.3 | 0.401 | 0.0599 | 3.5 |
| 25 | 4.03 | 20.3 | 0.471 | 0.0626 | 5.7 |
| 26 | 4.12 | 20.3 | 0.382 | 0.0632 | 3.1 |
| 27 | 4.24 | 20.2 | 0.373 | 0.0614 | 3.1 |
| 28 | 4.32 | 20.2 | 0.467 | 0.0686 | 5.0 |
| 29 | 4.42 | 20.2 | 0.440 | 0.0701 | 4.0 |
| 30 | 4.49 | 20.1 | 0.460 | 0.0689 | 4.3 |
| 31 | 4.59 | 20.1 | 0.466 | 0.0751 | 4.3 |
| 32 | 4.67 | 20.1 | 0.485 | 0.0769 | 4.2 |
| 33 | 4.78 | 20.0 | 0.399 | 0.0803 | 2.7 |
| 34 | 4.84 | 20.0 | 0.452 | 0.0816 | 3.5 |
| 35 | 5.01 | 19.9 | 0.517 | 0.0914 | 3.5 |
| 36 | 5.12 | 19.9 | 0.485 | 0.0982 | 3.0 |
| 37 | 5.26 | 19.8 | 0.446 | 0.1040 | 2.3 |
| 38 | 5.33 | 19.8 | 0.488 | 0.1102 | 2.6 |
| 39 | 5.52 | 19.7 | 0.518 | 0.1064 | 3.2 |
| 40 | 5.64 | 19.6 | 0.501 | 0.1093 | 2.9 |
| 41 | 5.82 | 19.6 | 0.301 | 0.1093 | 1.3 |
| 42 | 5.90 | 19.5 | 0.331 | 0.1118 | 1.3 |
| 43 | 6.11 | 19.4 | 0.387 | 0.1218 | 1.7 |
| 44 | 6.23 | 19.4 | 0.388 | 0.1209 | 1.6 |
| 45 | 6.40 | 19.3 | 0.344 | 0.1055 | 1.7 |
| 46 | 6.51 | 19.2 | 0.322 | 0.1105 | 1.4 |
| 47 | 6.69 | 19.1 | 0.411 | 0.1151 | 1.8 |
| 48 | 6.80 | 19.1 | 0.413 | 0.1132 | 2.0 |
| 49 | 6.94 | 19.0 | 0.387 | 0.1210 | 1.5 |
| 50 | 7.02 | 18.9 | 0.408 | 0.1139 | 1.9 |
| 51 | 7.19 | 18.8 | 0.548 | 0.1382 | 3.1 |
| 52 | 7.28 | 18.8 | 0.599 | 0.1403 | 4.0 |
| 53 | 7.44 | 18.7 | 0.385 | 0.1218 | 1.8 |
| 54 | 7.50 | 18.7 | 0.371 | 0.1211 | 1.5 |
| 55 | 7.64 | 18.6 | 0.373 | 0.1275 | 1.4 |
| 56 | 7.71 | 18.5 | 0.367 | 0.1252 | 1.3 |
| 57 | 7.83 | 18.5 | 0.351 | 0.1369 | 1.1 |
| 58 | 7.91 | 18.4 | 0.329 | 0.1329 | 1.0 |
| 59 | 8.03 | 18.3 | 0.305 | 0.1296 | 0.9 |
| 60 | 8.11 | 18.3 | 0.276 | 0.1291 | 0.7 |
| 61 | 8.33 | 18.2 | 0.505 | 0.1263 | 2.6 |
| 62 | 8.40 | 18.1 | 0.509 | 0.1280 | 2.6 |
| 63 | 8.54 | 18.0 | 0.506 | 0.1165 | 3.3 |
| 64 | 8.62 | 18.0 | 0.391 | 0.1231 | 1.4 |
| 65 | 8.77 | 17.9 | 0.537 | 0.1248 | 2.9 |
| 66 | 8.87 | 17.8 | 0.576 | 0.1287 | 3.1 |
| 67 | 8.96 | 17.7 | 0.898 | 0.1396 | 8.6 |
| 68 | 9.06 | 17.7 | 0.785 | 0.1370 | 6.2 |
| 69 | 9.27 | 17.5 | 0.543 | 0.1278 | 3.6 |
| 70 | 9.37 | 17.5 | 0.555 | 0.1245 | 3.5 |
| 71 | 9.59 | 17.3 | 0.558 | 0.1390 | 4.3 |
| 72 | 9.69 | 17.3 | 0.451 | 0.1435 | 2.3 |
| 73 | 9.85 | 17.1 | 0.371 | 0.1447 | 1.1 |
| 74 | 9.94 | 17.1 | 0.306 | 0.1412 | 0.8 |
| 75 | 10.11 | 17.0 | 0.418 | 0.1386 | 1.5 |
| 76 | 10.20 | 16.9 | 0.484 | 0.1470 | 1.8 |
| 77 | 10.34 | 16.8 | 0.292 | 0.1474 | 0.6 |
| 78 | 10.42 | 16.7 | 0.237 | 0.1541 | 0.5 |
| 79 | 10.60 | 16.6 | 0.444 | 0.1481 | 1.3 |
| 80 | 10.68 | 16.6 | 0.426 | 0.1500 | 1.2 |
| 81 | 10.79 | 16.5 | 0.311 | 0.1413 | 0.7 |
| 82 | 10.86 | 16.4 | 0.354 | 0.1345 | 1.0 |
| 83 | 10.96 | 16.4 | 0.414 | 0.1406 | 1.3 |
| 84 | 11.03 | 16.3 | 0.357 | 0.1447 | 0.9 |
| 85 | 11.12 | 16.2 | 0.435 | 0.1487 | 1.3 |
| 86 | 11.20 | 16.2 | 0.392 | 0.1509 | 1.1 |
| 87 | 11.38 | 16.1 | 0.447 | 0.1520 | 1.3 |
| 88 | 11.43 | 16.0 | 0.467 | 0.1523 | 1.4 |
| 89 | 11.55 | 15.9 | 0.519 | 0.1739 | 1.6 |
| 90 | 11.65 | 15.9 | 0.420 | 0.1698 | 1.1 |
| 91 | 11.79 | 15.7 | 0.422 | 0.1572 | 1.1 |
| 92 | 11.87 | 15.7 | 0.450 | 0.1911 | 1.1 |
| 93 | 11.97 | 15.6 | 0.418 | 0.1575 | 1.2 |
| 94 | 12.06 | 15.5 | 0.363 | 0.1479 | 0.9 |
| 95 | 12.27 | 15.4 | 0.291 | 0.1854 | 0.5 |
| 96 | 12.31 | 15.4 | 0.307 | 0.1837 | 0.5 |
| 97 | 12.53 | 15.2 | 0.440 | 0.2028 | 1.0 |
| 98 | 12.68 | 15.1 | 0.370 | 0.2102 | 0.6 |
| 99 | 13.04 | 14.8 | 0.294 | 0.2220 | 0.4 |
| 100 | 13.13 | 14.7 | 0.275 | 0.2352 | 0.3 |
| 101 | 13.38 | 14.5 | 0.283 | 0.2502 | 0.3 |
| 102 | 13.49 | 14.4 | 0.226 | 0.2880 | 0.2 |
| 103 | 14.06 | 14.0 | 0.253 | 0.2875 | 0.2 |
| 104 | 14.10 | 14.0 | 0.274 | 0.2838 | 0.2 |
| 105 | 15.05 | 13.2 | 0.166 | 0.3616 | 0.1 |
| 106 | 15.08 | 13.2 | 0.110 | 0.3481 | 0.0 |
| 107 | 15.24 | 13.1 | 0.295 | 0.3117 | 0.2 |
| 108 | 15.34 | 13.0 | 0.289 | 0.2940 | 0.2 |
| 109 | 15.65 | 12.8 | 0.491 | 0.3396 | 0.5 |
| 110 | 15.73 | 12.7 | 0.443 | 0.3177 | 0.5 |
| 111 | 16.72 | 11.9 | 0.556 | 0.3484 | 0.6 |
| 112 | 16.83 | 11.9 | 0.495 | 0.3381 | 0.5 |
| 113 | 17.27 | 11.5 | 0.479 | 0.3429 | 0.6 |
| 114 | 17.35 | 11.5 | 0.615 | 0.3365 | 1.2 |
| 115 | 22.79 | 7.7 | 0.092 | 0.3254 | 0.0 |
| 116 | 22.82 | 7.7 | 0.069 | 0.3274 | 0.0 |
| 117 | 23.66 | 7.2 | 0.817 | 0.2394 | 1.5 |
| 118 | 23.70 | 7.1 | 0.813 | 0.2283 | 1.6 |
| 119 | 24.19 | 6.8 | 0.888 | 0.2141 | 2.4 |
| 120 | 24.27 | 6.8 | 0.824 | 0.2225 | 2.3 |
| 121 | 24.70 | 6.6 | 0.222 | 0.2148 | 0.1 |
| 122 | 24.76 | 6.5 | 0.241 | 0.2339 | 0.2 |
| 123 | 25.00 | 6.4 | 0.467 | 0.1674 | 0.6 |
| 124 | 25.08 | 6.3 | 0.428 | 0.1602 | 0.5 |
| 125 | 25.25 | 6.3 | 0.508 | 0.1849 | 0.6 |
| 126 | 25.34 | 6.2 | 0.444 | 0.1823 | 0.4 |
| 127 | 25.75 | 6.0 | 0.966 | 0.1553 | 2.4 |
| 128 | 25.94 | 5.9 | 0.878 | 0.1589 | 2.1 |
| 129 | 26.16 | 5.8 | 0.576 | 0.1494 | 0.8 |
| 130 | 26.30 | 5.7 | 0.772 | 0.1503 | 1.6 |
| 131 | 26.77 | 5.5 | 0.493 | 0.1356 | 0.7 |
| 132 | 26.95 | 5.4 | 0.443 | 0.1241 | 0.7 |
| 133 | 27.13 | 5.3 | 0.513 | 0.1418 | 0.9 |
| 134 | 27.27 | 5.2 | 0.420 | 0.1186 | 0.6 |
| 135 | 27.42 | 5.2 | 0.381 | 0.1327 | 0.4 |
| 136 | 27.52 | 5.1 | 0.293 | 0.1477 | 0.2 |
| 137 | 28.12 | 4.8 | 0.601 | 0.2303 | 0.8 |
| 138 | 28.30 | 4.8 | 0.494 | 0.1480 | 0.5 |
| 139 | 28.57 | 4.6 | 0.435 | 0.1587 | 0.9 |
| 140 | 28.72 | 4.6 | 0.270 | 0.1467 | 0.1 |
| 141 | 28.90 | 4.5 | 0.508 | 0.1456 | 1.1 |
| 142 | 29.02 | 4.4 | 0.392 | 0.1464 | 0.4 |
| 143 | 29.56 | 4.2 | 0.690 | 0.1350 | 1.1 |
| 144 | 29.83 | 4.1 | 0.614 | 0.1529 | 0.7 |
| 145 | 30.01 | 4.0 | 0.534 | 0.1571 | 0.8 |
| 146 | 30.12 | 4.0 | 0.358 | 0.3230 | 0.2 |
| 147 | 30.60 | 3.8 | 0.378 | 0.2814 | 0.1 |
| 148 | 30.69 | 3.8 | 0.492 | 0.2873 | 0.3 |
| 149 | 31.50 | 3.5 | 0.391 | 0.3154 | 0.1 |
| 150 | 31.59 | 3.5 | 0.547 | 0.3184 | 0.2 |

The heat capacity comes to 2.23 MJ/(m³ K), and the last column to 1.78 W/(m K). The mean mode moves at 0.51 km/s and has a width of 0.13 THz, against a mean spacing between branches of 31.87/150 = 0.21 THz. Weighted by the particle conductivity, the median speed is 2.23 km/s, the median lifetime 9.4 ps and the median mean free path 22 nm.

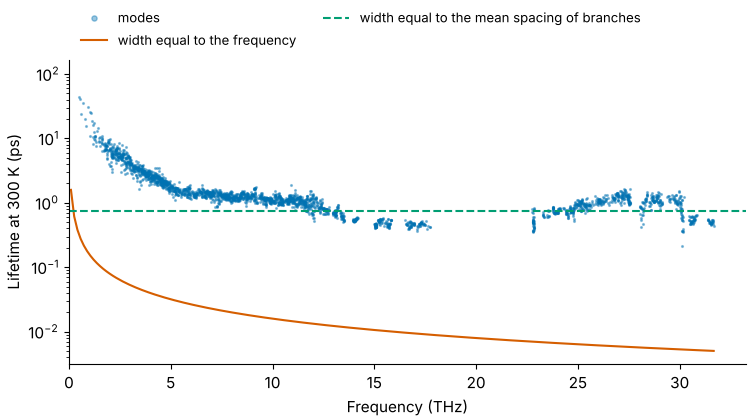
The lifetimes at 300 K of 2,500 modes of S1, picked at random from the mesh's distinct wave vectors. Modes below the dashed line overlap their neighbours, as do some above it where branches crowd. Below the solid line a mode would hardly oscillate, and none of those drawn lies there.

### The conductivity

Conductivities are in W/(m K). x, y and z are the Cartesian axes in which the conventional cell's unit vectors are a = (−1.000, 0.000, 0.000), b = (0.000, 1.000, 0.000), c = (0.061, 0.000, −0.998).

| T (K) | xx | yy | zz | yz | xz | xy | Mean as particles | Mean between branches | Mean in total | Width ÷ frequency, capped at 100%, mean by heat capacity |
| --- | --- | --- | --- | --- | --- | --- | --- | --- | --- | --- |
| 50 | 16.484 | 25.511 | 13.598 | 0.000 | 1.613 | 0.000 | 18.514 | 0.017 | 18.531 | 0.1% |
| 100 | 5.712 | 9.263 | 4.490 | 0.000 | 0.507 | 0.000 | 6.392 | 0.097 | 6.488 | 0.4% |
| 150 | 3.527 | 5.778 | 2.728 | 0.000 | 0.298 | 0.000 | 3.825 | 0.187 | 4.011 | 0.7% |
| 200 | 2.644 | 4.346 | 2.030 | 0.000 | 0.214 | 0.000 | 2.744 | 0.262 | 3.007 | 1.0% |
| 300 | 1.896 | 3.110 | 1.455 | 0.000 | 0.143 | 0.000 | 1.779 | 0.374 | 2.154 | 1.5% |
| 400 | 1.572 | 2.558 | 1.218 | 0.000 | 0.111 | 0.000 | 1.330 | 0.452 | 1.783 | 1.9% |
| 500 | 1.392 | 2.242 | 1.092 | 0.000 | 0.092 | 0.000 | 1.066 | 0.509 | 1.575 | 2.4% |
| 600 | 1.279 | 2.036 | 1.014 | 0.000 | 0.081 | 0.000 | 0.891 | 0.552 | 1.443 | 2.8% |
| 750 | 1.170 | 1.834 | 0.942 | 0.000 | 0.070 | 0.000 | 0.715 | 0.600 | 1.315 | 3.5% |
| 900 | 1.100 | 1.700 | 0.899 | 0.000 | 0.062 | 0.000 | 0.597 | 0.636 | 1.233 | 4.2% |

At 300 K the principal values are 1.41, 1.94 and 3.11, and the terms between branches give 17% of the mean. From 300 to 600 K the mean goes as T to the power −0.58, where particles with a classical heat capacity would give −1. The value at 50 K hangs on few modes, and is the least sure.

With the heat capacity C, the mean conductivity gives the diffusivity κ/C, which sets how fast a change of temperature spreads, and the effusivity √(κC), which sets how much heat a surface takes up.

| T (K) | κ (W/(m K)) | C (MJ/(m³ K)) | Diffusivity (mm²/s) | Effusivity (W √s/(m² K)) |
| --- | --- | --- | --- | --- |
| 100 | 6.49 | 0.984 | 6.59 | 2530 |
| 300 | 2.15 | 2.23 | 0.965 | 2190 |
| 600 | 1.44 | 2.81 | 0.513 | 2010 |

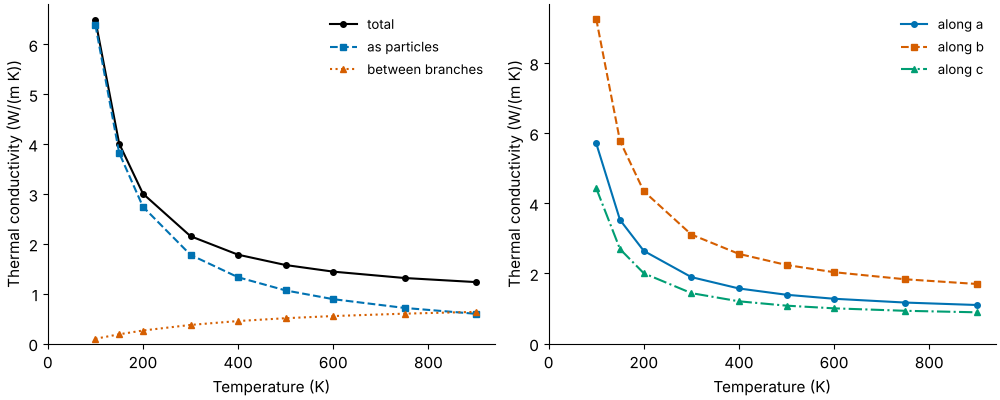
The lattice's thermal conductivity of S1, from the first run (on a mesh, with Lorentzian lines), as the mean over directions with its two parts (left), and in total along the conventional cell's axes (right).

### Which phonons carry it

| Frequency (THz) | Particle conductivity at 300 K (mW/(m K)) |
| --- | --- |
| 0.00 to 1.59 | 893.4 |
| 1.59 to 3.18 | 639.1 |
| 3.18 to 4.78 | 86.6 |
| 4.78 to 6.37 | 28.5 |
| 6.37 to 7.96 | 24.3 |
| 7.96 to 9.55 | 42.6 |
| 9.55 to 11.14 | 17.5 |
| 11.14 to 12.73 | 13.4 |
| 12.73 to 14.33 | 1.8 |
| 14.33 to 15.92 | 1.7 |
| 15.92 to 17.51 | 2.7 |
| 17.51 to 19.10 | 0.3 |
| 19.10 to 20.69 | 0.0 |
| 20.69 to 22.28 | 0.0 |
| 22.28 to 23.88 | 2.6 |
| 23.88 to 25.47 | 7.9 |
| 25.47 to 27.06 | 7.8 |
| 27.06 to 28.65 | 4.4 |
| 28.65 to 30.24 | 4.3 |
| 30.24 to 31.84 | 0.8 |

| Mean free path up to (nm) | Share of the particle conductivity |
| --- | --- |
| 0.24 | 0.2% |
| 0.48 | 1.4% |
| 0.96 | 5.4% |
| 1.9 | 10.8% |
| 3.9 | 17.3% |
| 7.7 | 26.7% |
| 15 | 38.3% |
| 31 | 61.2% |
| 62 | 78.5% |

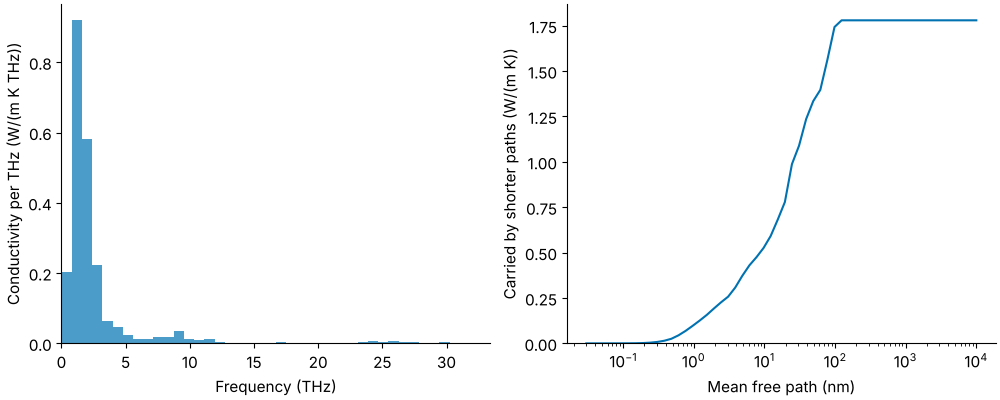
Which phonons of S1 carry the particle part of the conductivity at 300 K, by frequency (left) and accumulated over mean free path (right). Half of it comes from under 1.6 THz, and half from paths shorter than 22 nm.

Walls a distance L apart add a rate of about v/L to each mode. This is the mean conductivity with them, taking the terms between branches as unchanged, beside that of an isotopically pure crystal.

| T (K) | Large crystal | L = 10 nm | L = 30 nm | L = 100 nm | L = 1,000 nm | No isotopes |
| --- | --- | --- | --- | --- | --- | --- |
| 100 | 6.49 | 1.10 | 2.03 | 3.44 | 5.77 | 6.52 |
| 300 | 2.15 | 1.08 | 1.43 | 1.79 | 2.10 | 2.16 |
| 600 | 1.44 | 1.04 | 1.20 | 1.34 | 1.43 | 1.45 |

### Convergence

At 300 K, as means over directions in W/(m K):

| Run | Wave vectors | Range of the constants (Å) | As particles | Between branches | Total |
| --- | --- | --- | --- | --- | --- |
| Main | 108 | 5.31 | 1.779 | 0.374 | 2.154 |
| Coarser mesh | 32 | 5.31 | 1.162 | 0.473 | 1.635 |
| Coarser mesh and shorter range | 32 | 4.35 | 1.068 | 0.475 | 1.543 |

The bar below also uses the test against r²SCAN+rVV10 that was made for the thermal expansion, in which the potential's harmonic forces were 1.00 times DFT's, and its anharmonic ones 1.01 times.

The runs' differences give an error bar on the mean at 300 K. Where the finer mesh gives more, what a mesh misses is taken to go as its spacing. The particle part goes as the harmonic constants to the power 3.5, over the square of the cubic ones, and the coherence roughly as the root of the harmonic ones. Scaling each set to match DFT's forces gives the last two rows.

| Source | Arithmetic | Change (W/(m K)) |
| --- | --- | --- |
| Mesh, carried on to an endless one | (2.154 − 1.635)/(∛(108/32) − 1) | 1.038 |
| Range of the constants | 1.543 − 1.635 | −0.092 |
| The potential against DFT, in the particle part | 1.779 × (1.01²/1.00^3.5 − 1) | 0.036 |
| The potential against DFT, in the coherence | 0.374 × (1/√1.00 − 1) | 0.000 |

The root of the sum of their squares is 1.043 W/(m K).

A finite mesh misses the longest sound waves, and relaxation times treat collisions that keep the crystal momentum as if they resisted the flow. Both tend to make the value too low, and leaving out four-phonon scattering and defects makes it too high.

## The polymorph's values

At 300 K the mean is 2.2 ± 1.0 W/(m K). That bar is the mean's alone, and covers the mesh and the range of the third-order constants, and the potential's difference from DFT. It doesn't cover the harmonic supercell's size, four-phonon scattering, the shift of frequencies with temperature or defects, which may matter more.

At 300 K S1 conducts 1.90, 3.11 and 1.44 W/(m K) along its conventional axes a, b and c. Half of its particle part comes from mean free paths under 22 nm, and grains of 30 nm would bring the mean down to 1.43 W/(m K).

A screw axis or glide plane pairs bands on the zone's faces. Where the mesh has points there, their heat can be counted as coherence, so that share may be too high and the particle part too low. The total is hardly affected, but the figures for grains and free paths rest on the particle part. In S1 a coarser mesh changes the value at 300 K by −24%, so it isn't converged to better than that. The potential has no spins, so magnetic order, its heat capacity and its coupling to the lattice are left out. No separate long-range electric term is added to the phonons, so the splitting of longitudinal from transverse optical modes is missing at Γ and rough near it. The values are for a perfect crystal, and assume that the phase survives at each temperature.


